# Isotope shifts of the vibrations: HfMo3F22, polymorph S2

The nominal charges in HfMo3F22 are Hf +4, Mo +6 and F -1.

The modes are from r²SCAN+rVV10, in our DFT code.

Changing an isotope changes the masses and leaves the force constants alone, so the shifts show which atoms each line belongs to. The dynamical matrix was built again from the force constants that were calculated for the vibrations at Γ, with each of the elements below in turn given another mass, and modes were paired by the overlap of their eigenvectors. A star marks a pair whose squared overlap is under 0.7, where the new mass mixes neighbouring modes and the shift means little. The masses are physical constants.

| Element | Usual mass (amu) | Substituted mass (amu) |
| --- | --- | --- |
| Mo | 95.950 | 99.907 |

| cm⁻¹ | Symmetry | Mo's share (%), and shift with ¹⁰⁰Mo (cm⁻¹) |
| --- | --- | --- |
| 29.8 | Au | 13, -0.08 |
| 33.4 | Au | 27, -0.19 |
| 35.7 | Ag | 44, -0.32 |
| 38.0 | Au | 38, -0.29 |
| 39.1 | Ag | 43, -0.34 |
| 40.8 | Au | 41, -0.34 |
| 41.4 | Ag | 44, -0.37 |
| 43.1 | Au | 22, -0.20 |
| 45.5 | Ag | 22, -0.21 |
| 47.4 | Au | 39, -0.38 |
| 48.6 | Ag | 38, -0.37 |
| 50.4 | Ag | 43, -0.44 |
| 56.6 | Au | 33, -0.38 |
| 60.1 | Ag | 36, -0.44 |
| 60.3 | Au | 27, -0.35 |
| 63.1 | Ag | 37, -0.47 |
| 63.2 | Au | 24, -0.31 |
| 64.0 | Ag | 45, -0.59 |
| 65.8 | Au | 35, -0.46 |
| 70.8 | Ag | 42, -0.61 |
| 74.4 | Ag | 5, -0.08 |
| 78.3 | Au | 5, -0.08 |
| 80.1 | Au | 4, -0.06 |
| 82.5 | Ag | 3, -0.05 |
| 83.0 | Au | 2, -0.03 |
| 84.8 | Au | 1, -0.01 |
| 84.8 | Ag | 4, -0.07 |
| 86.0 | Ag | 1, -0.02 |
| 87.1 | Au | 2, -0.03 |
| 89.6 | Au | 3, -0.05 |
| 90.3 | Ag | 3, -0.05 |
| 92.1 | Ag | 5, -0.09 |
| 93.6 | Au | 3, -0.06 |
| 94.7 | Au | 3, -0.05 |
| 96.2 | Ag | 4, -0.07 |
| 96.8 | Ag | 2, -0.05 |
| 98.2 | Ag | 2, -0.03 |
| 117.9 | Au | 0, 0.00 |
| 119.2 | Ag | 3, -0.06 |
| 122.7 | Au | 1, -0.02 |
| 123.0 | Ag | 1, -0.03 |
| 131.8 | Ag | 1, -0.01 |
| 132.5 | Au | 1, -0.02 |
| 133.8 | Ag | 1, -0.02 |
| 135.1 | Au | 2, -0.04 |
| 136.8 | Ag | 1, -0.03 |
| 137.8 | Au | 1, -0.03 |
| 139.1 | Ag | 1, -0.02 |
| 141.3 | Au | 1, -0.02 |
| 142.3 | Ag | 1, -0.02 |
| 143.8 | Au | 1, -0.02 |
| 145.7 | Ag | 1, -0.02 |
| 147.9 | Ag | 1, -0.03 |
| 149.3 | Au | 1, -0.02 |
| 150.2 | Au | 2, -0.06 |
| 150.8 | Ag | 2, -0.05 |
| 152.3 | Au | 3, -0.09 |
| 154.3 | Ag | 0, -0.02 |
| 155.0 | Ag | 1, -0.04 |
| 159.5 | Au | 0, 0.00 |
| 162.4 | Ag | 2, -0.08 |
| 164.3 | Au | 0, -0.01 |
| 165.2 | Ag | 0, -0.01 |
| 175.7 | Ag | 0, -0.01 |
| 181.1 | Au | 0, -0.02 |
| 197.8 | Au | 6, -0.24 |
| 201.7 | Ag | 2, -0.10 |
| 217.3 | Ag | 5, -0.23 |
| 235.6 | Au | 29, -1.36 |
| 239.0 | Au | 27, -1.31 |
| 239.5 | Ag | 27, -1.31 |
| 239.7 | Au | 27, -1.29 |
| 241.0 | Au | 26, -1.28 |
| 241.9 | Ag | 26, -1.28 |
| 245.5 | Au | 24, -1.20 |
| 245.7 | Ag | 25, -1.25 |
| 247.8 | Ag | 23, -1.17 |
| 252.5 | Au | 22, -1.11 |
| 254.3 | Ag | 22, -1.10 |
| 254.6 | Au | 21, -1.07 |
| 255.8 | Ag | 19, -0.98 |
| 256.6 | Au | 21, -1.10 |
| 261.4 | Ag | 21, -1.10 |
| 263.9 | Ag | 21, -1.10 |
| 266.2 | Au | 21, -1.10 |
| 268.5 | Ag | 20, -1.10 |
| 278.6 | Au | 1, -0.06 |
| 297.5 | Au | 1, -0.03 |
| 303.9 | Au | 0, -0.01 |
| 304.7 | Ag | 0, -0.01 |
| 305.8 | Au | 0, -0.01 |
| 306.0 | Au | 0, -0.01 |
| 308.2 | Ag | 0, -0.01 |
| 308.4 | Au | 0, -0.01 |
| 308.7 | Ag | 0, -0.01 |
| 309.3 | Au | 0, -0.01 |
| 309.9 | Ag | 0, -0.01 |
| 311.1 | Au | 0, -0.03 |
| 311.8 | Ag | 0, -0.01 |
| 312.2 | Ag | 0, -0.02 |
| 312.5 | Au | 0, -0.01 |
| 313.5 | Au | 0, -0.01 |
| 313.6 | Ag | 0, -0.02 |
| 315.1 | Au | 0, -0.01 |
| 316.5 | Ag | 0, -0.01 |
| 320.3 | Ag | 0, 0.00 |
| 344.9 | Au | 0, -0.01 |
| 351.8 | Ag | 0, 0.00 |
| 387.3 | Ag | 0, 0.00 |
| 458.9 | Au | 0, 0.00 |
| 494.1 | Ag | 0, 0.00 |
| 503.0 | Ag | 0, 0.00 |
| 527.0 | Au | 0, -0.02 |
| 634.2 | Ag | 1, -0.10 |
| 635.8 | Au | 1, -0.11 |
| 641.2 | Ag | 0, -0.02 |
| 641.6 | Au | 0, -0.02 |
| 642.7 | Au | 0, -0.03 |
| 643.1 | Ag | 0, -0.02 |
| 644.1 | Au | 0, -0.02 |
| 644.2 | Ag | 0, -0.03 |
| 644.7 | Ag | 0, -0.05 |
| 646.7 | Au | 0, -0.06 |
| 647.9 | Ag | 0, -0.04 |
| 652.7 | Au | 0, -0.02 |
| 653.5 | Ag | 1, -0.16 |
| 656.4 | Au | 2, -0.27 |
| 672.4 | Au | 1, -0.17 |
| 686.7 | Ag | 2, -0.31 |
| 692.5 | Au | 25, -3.44 |
| 693.6 | Au | 25, -3.39 |
| 697.3 | Ag | 25, -3.39 |
| 697.5 | Au | 25, -3.50 |
| 699.7 | Ag | 25, -3.47 |
| 700.7 | Au | 25, -3.54 |
| 701.7 | Au | 25, -3.49 |
| 702.2 | Ag | 25, -3.50 |
| 707.2 | Ag | 26, -3.62 |
| 710.1 | Au | 26, -3.62 |
| 713.1 | Ag | 26, -3.71 |
| 717.2 | Ag | 26, -3.69 |
| 731.7 | Au | 3, -0.59 |
| 733.7 | Ag | 1, -0.21 |
| 734.7 | Au | 0, -0.04 |
| 734.8 | Ag | 0, -0.04 |
| 734.9 | Au | 0, -0.01 |
| 735.4 | Ag | 0, -0.02 |
| 744.6 | Au | 24, -3.41 |
| 754.8 | Au | 27, -4.04 |
| 755.9 | Ag | 28, -4.18 |
| 764.8 | Ag | 29, -4.39 |
| 770.8 | Au | 29, -4.45 |
| 776.9 | Ag | 29, -4.49 |

For a small change of mass, or a mode that the element dominates, and unless the mode mixes with a near one of its own symmetry, a shift is close to ω[√(1 − s(1 − m/m′)) − 1], where m and m′ are the two masses and s is the element's share of the kinetic energy. That is exact for a diatomic molecule, and for any mode to first order in the change of mass. For the mode at 777 cm⁻¹ (Ag) with ¹⁰⁰Mo that is 776.9 × [√(1 − 0.291 × 0.0396) − 1] = -4.49 cm⁻¹, against -4.49 from the whole matrix. The shifts are harmonic, and leave out the change of volume and the disorder of a mixture of isotopes.

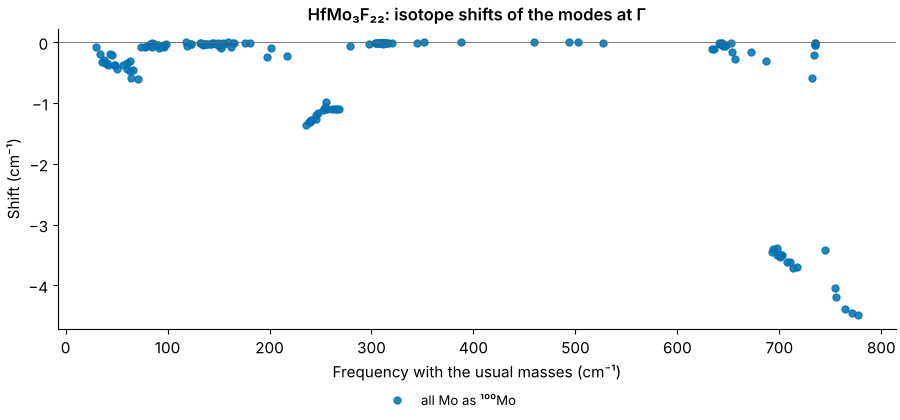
How far each real mode at Γ of polymorph S2 of HfMo3F22 moves when all atoms of one element are given another isotope's mass.
